# Optical properties: Zn4Cu5Si2, polymorph F1

Zn4Cu5Si2 is treated as an alloy, with no charges.

Values are for ordering F1-1 (P2/m) alone. It stands for 100% of this polymorph's weight at 300 K, which includes any orderings that have no DFT of their own.

### Set-up

The cell has 22 atoms, and these vectors in Å, which fix the axes x, y and z and all fractional coordinates: a₁ = (0.0000, -5.5854, 0.0000); a₂ = (-5.8369, 0.0000, -0.0064); a₃ = (0.0129, 0.0000, -8.5463). The ground state is that of r²SCAN+rVV10 in VASP, at 600 eV on a 6×6×4 mesh, with 222 valence electrons.

```
       N       E                     dE             d eps       ncg     rms          rms(c)
DAV:   1    -0.214128026993E+03   -0.21413E+03   -0.34495E+01 28778   0.604E+01    0.246E+01
DAV:   2    -0.211735050183E+03    0.23930E+01   -0.54425E+01 26341   0.129E+02    0.171E+01
DAV:   3    -0.209329010773E+03    0.24060E+01   -0.11848E+01 24051   0.497E+01    0.255E+00
DAV:   4    -0.209385220418E+03   -0.56210E-01   -0.67327E-01 22984   0.102E+01    0.225E+00
DAV:   5    -0.209389604104E+03   -0.43837E-02   -0.96086E-02 20026   0.424E+00    0.173E+00
DAV:   6    -0.209393100440E+03   -0.34963E-02   -0.35247E-02 25856   0.229E+00    0.514E-01
DAV:   7    -0.209388970061E+03    0.41304E-02   -0.19952E-02 23904   0.261E+00    0.173E-01
DAV:   8    -0.209389137199E+03   -0.16714E-03   -0.31582E-03 23256   0.554E-01    0.138E-01
DAV:   9    -0.209389104310E+03    0.32888E-04   -0.24920E-04 22824   0.264E-01    0.612E-02
DAV:  10    -0.209389069712E+03    0.34599E-04   -0.93222E-05 19480   0.151E-01    0.257E-02
DAV:  11    -0.209389049773E+03    0.19939E-04   -0.35794E-05 14016   0.138E-01    0.119E-02
DAV:  12    -0.209389050768E+03   -0.99550E-06   -0.73156E-06  9280   0.562E-02
   1 F= -.20938905E+03 E0= -.20938127E+03  d E =-.155683E-01
```

Its density was then held while many empty bands were found on other meshes. ε₂ is the sum of the squared dipoles of all the vertical transitions at each energy, broadened by Gaussians of 0.2 eV, and ε₁ follows from it by the Kramers–Kronig relation. This treats electrons and holes as independent, so it has no excitons, no local fields and no transitions that need a phonon. These are the optical run's main settings.

```
ENCUT = 600
NBANDS = 203
ISMEAR = 0
SIGMA = 0.2
METAGGA = R2SCAN
LUSE_VDW = True
BPARAM = 11.95
CPARAM = 0.0093
ICHARG = 11
LOPTICS = True
OMEGAMAX = 120
NEDOS = 12001
CSHIFT = 0.01
```

### Convergence

Bands cross the Fermi level, so there is no gap, and the free electrons screen light with a plasma energy ωp, which their velocities at the Fermi level set. The run has no spin. Magnetic order or a larger cell, which it doesn't allow, could open a gap. A run is complete up to its top band's lowest level, measured from the Fermi level, and VASP rounds the number of bands up to suit its processors.

On the 7×6×4 mesh VASP gives this tensor of ωp², in eV²:

```
 plasma frequency squared (from intraband transitions)
      21.259       0.000      -1.303
       0.000      28.064       0.000
      -1.303       0.000      18.239
```

On the 7×7×5 mesh VASP gives this tensor of ωp², in eV²:

```
 plasma frequency squared (from intraband transitions)
      36.172       0.000       0.378
       0.000      34.833       0.000
       0.378       0.000      29.403
```

On the 8×7×5 mesh VASP gives this tensor of ωp², in eV²:

```
 plasma frequency squared (from intraband transitions)
      33.778       0.000       0.217
       0.000      27.096       0.000
       0.217       0.000      29.276
```

| Mesh | Distinct points | Bands | Complete to (eV) | ωp² along x (eV²) | Along y | Along z |
| --- | --- | --- | --- | --- | --- | --- |
| 7×6×4 | 56 | 208 | 21.84 | 21.26 | 28.06 | 18.24 |
| 7×7×5 | 72 | 208 | 22.24 | 36.17 | 34.83 | 29.40 |
| 8×7×5 | 90 | 208 | 22.06 | 33.78 | 27.10 | 29.28 |

A metal's sums are rough, so the meshes are averaged. The free electrons add −ωp² / (ω (ω + iγ)) to the tensor, with an assumed damping γ of 0.1 eV. VASP's mean ωp² is 28.680 eV², whose root is 5.36 eV. That is rough, and its filling is smeared by 0.2 eV. The calculation of the carriers, which interpolates the bands to a far denser mesh, gave principal plasma energies of 4.505, 5.137 and 5.435 eV. Those are used from here on, along their own axes: 4.505 eV along (-0.05, 0.00, 1.00), 5.137 eV along (1.00, 0.00, 0.05) and 5.435 eV along (0.00, 1.00, 0.00).

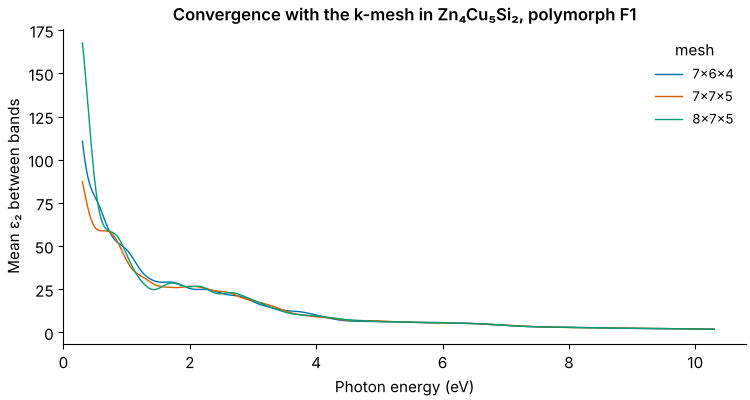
The mean ε₂ of transitions between bands on each k-mesh, as calculated, with no shift and no further smoothing.

### The spectrum

These are rows of VASP's imaginary part, every 0.1 eV and then every 0.5, on the 8×7×5 mesh, which has only the transitions between bands.

```
  frequency dependent IMAGINARY DIELECTRIC FUNCTION (independent particle, no local field effects) density-density
     E(ev)      X         Y         Z        XY        YZ        ZX
    0.100000   75.366870  221.503491   75.921818    0.000000    0.000000   -6.994614
    0.200000   93.843420  329.762535  113.895146    0.000000    0.000000  -10.741215
    0.300000   74.362407  316.814794  111.798913    0.000000    0.000000   -9.478440
    0.400000   55.867338  231.938854   90.519484    0.000000    0.000000   -4.173664
    0.500000   48.457550  139.378273   71.358450    0.000000    0.000000    1.248439
    0.600000   47.251251   84.160143   64.364244    0.000000    0.000000    3.346475
    0.700000   47.372029   63.085451   67.193779    0.000000    0.000000    2.807260
    0.800000   46.416949   53.878742   71.960924    0.000000    0.000000    1.969075
    0.900000   42.849411   45.334321   70.681988    0.000000    0.000000    1.186108
    1.000000   36.500336   36.768127   62.153788    0.000000    0.000000    0.360316
    1.100000   29.571576   29.685568   52.538687    0.000000    0.000000    0.258145
    1.200000   24.519351   24.289682   45.167057    0.000000    0.000000    0.908001
    1.300000   22.275755   20.647392   38.490416    0.000000    0.000000    1.443039
    1.400000   22.936807   19.312067   32.581334    0.000000    0.000000    1.485317
    1.500000   26.128164   20.381062   29.510095    0.000000    0.000000    1.379955
    1.600000   29.898617   22.734530   29.235167    0.000000    0.000000    1.369215
    1.700000   31.723222   24.338908   29.542512    0.000000    0.000000    1.305778
    1.800000   31.273961   24.310200   28.625028    0.000000    0.000000    0.973299
    1.900000   30.274518   23.959790   26.399204    0.000000    0.000000    0.450880
    2.000000   30.178422   24.652811   24.455919    0.000000    0.000000    0.052120
    2.100000   30.563676   25.537314   24.182901    0.000000    0.000000   -0.144739
    2.200000   29.579853   24.743185   24.666440    0.000000    0.000000   -0.221809
    2.300000   26.884884   22.713725   23.937742    0.000000    0.000000   -0.233651
    2.400000   24.525531   21.721849   22.095979    0.000000    0.000000   -0.285334
    2.500000   24.154405   22.146113   20.969128    0.000000    0.000000   -0.323487
    2.600000   25.025141   22.557157   21.120056    0.000000    0.000000   -0.156322
    2.700000   24.931207   22.402239   21.210035    0.000000    0.000000    0.024598
    2.800000   22.968430   22.006388   20.392232    0.000000    0.000000   -0.173095
    2.900000   20.336135   21.259997   19.357616    0.000000    0.000000   -0.504458
    3.000000   18.311923   19.816956   18.456359    0.000000    0.000000   -0.441514
    3.100000   17.011714   17.831782   17.209741    0.000000    0.000000   -0.078739
    3.200000   15.934255   15.753953   15.675075    0.000000    0.000000    0.225806
    3.300000   14.758689   13.923823   14.293078    0.000000    0.000000    0.370123
    3.400000   13.448994   12.536157   13.013876    0.000000    0.000000    0.329374
    3.500000   12.068793   11.646317   11.776144    0.000000    0.000000    0.119902
    3.600000   10.814777   11.069529   10.902255    0.000000    0.000000   -0.119548
    3.700000    9.933970   10.543577   10.551038    0.000000    0.000000   -0.295608
    3.800000    9.557324   10.035223   10.524637    0.000000    0.000000   -0.416856
    3.900000    9.582815    9.597968   10.434477    0.000000    0.000000   -0.469108
    4.000000    9.647493    9.196490   10.007624    0.000000    0.000000   -0.420034
    4.100000    9.403692    8.800300    9.367840    0.000000    0.000000   -0.297186
    4.200000    8.845417    8.466077    8.764026    0.000000    0.000000   -0.195981
    4.300000    8.216151    8.215289    8.225923    0.000000    0.000000   -0.198158
    4.400000    7.656889    7.957940    7.678847    0.000000    0.000000   -0.264074
    4.500000    7.178215    7.671822    7.183249    0.000000    0.000000   -0.288492
    4.600000    6.836336    7.449848    6.868051    0.000000    0.000000   -0.252954
    4.700000    6.644261    7.296631    6.700502    0.000000    0.000000   -0.202030
    4.800000    6.516643    7.074337    6.522485    0.000000    0.000000   -0.157665
    4.900000    6.408461    6.715429    6.276038    0.000000    0.000000   -0.129259
    5.000000    6.360739    6.355872    6.059612    0.000000    0.000000   -0.104607
    5.100000    6.389497    6.159533    5.963974    0.000000    0.000000   -0.064371
    5.200000    6.401782    6.126326    5.950326    0.000000    0.000000   -0.027629
    5.300000    6.333171    6.136307    5.933630    0.000000    0.000000   -0.008063
    5.400000    6.228380    6.069198    5.880422    0.000000    0.000000    0.021774
    5.500000    6.093154    5.927068    5.789123    0.000000    0.000000    0.073166
    5.600000    5.878975    5.799168    5.664044    0.000000    0.000000    0.097376
    5.700000    5.633503    5.728473    5.564098    0.000000    0.000000    0.056002
    5.800000    5.490320    5.711063    5.571490    0.000000    0.000000    0.014445
    5.900000    5.475811    5.701153    5.653832    0.000000    0.000000    0.055161
    6.000000    5.452402    5.642827    5.697569    0.000000    0.000000    0.139204
    6.100000    5.324783    5.533996    5.676440    0.000000    0.000000    0.183711
    6.200000    5.164107    5.390015    5.631244    0.000000    0.000000    0.177013
    6.300000    5.065803    5.239386    5.569450    0.000000    0.000000    0.136610
    6.400000    5.016846    5.125198    5.490567    0.000000    0.000000    0.075714
    6.500000    4.945474    5.048640    5.411894    0.000000    0.000000    0.027786
    6.600000    4.810648    4.965266    5.320937    0.000000    0.000000    0.020163
    6.700000    4.625871    4.812762    5.140403    0.000000    0.000000    0.039622
    6.800000    4.455949    4.568288    4.819434    0.000000    0.000000    0.054052
    6.900000    4.347947    4.287121    4.423259    0.000000    0.000000    0.043608
    7.000000    4.246765    4.024360    4.062667    0.000000    0.000000    0.011693
    7.100000    4.064811    3.780847    3.808962    0.000000    0.000000   -0.017976
    7.200000    3.810737    3.559447    3.666672    0.000000    0.000000   -0.022637
    7.300000    3.570394    3.387175    3.563884    0.000000    0.000000   -0.004316
    7.400000    3.400583    3.280654    3.428146    0.000000    0.000000    0.011913
    7.500000    3.303785    3.227012    3.278507    0.000000    0.000000    0.008703
    7.600000    3.254252    3.185586    3.164198    0.000000    0.000000   -0.006147
    7.700000    3.208860    3.119104    3.067569    0.000000    0.000000   -0.015868
    7.800000    3.142563    3.027833    2.963640    0.000000    0.000000   -0.011768
    7.900000    3.066292    2.938841    2.879227    0.000000    0.000000   -0.001894
    8.000000    2.995418    2.868605    2.835983    0.000000    0.000000   -0.003000
    8.100000    2.929592    2.812852    2.821114    0.000000    0.000000   -0.017424
    8.200000    2.861479    2.764383    2.813383    0.000000    0.000000   -0.031796
    8.300000    2.786680    2.720317    2.796364    0.000000    0.000000   -0.035493
    8.400000    2.708002    2.676945    2.756017    0.000000    0.000000   -0.028895
    8.500000    2.632477    2.631391    2.692451    0.000000    0.000000   -0.018618
    8.600000    2.564868    2.583862    2.629261    0.000000    0.000000   -0.012915
    8.700000    2.503743    2.529430    2.580826    0.000000    0.000000   -0.015173
    8.800000    2.447668    2.456945    2.533393    0.000000    0.000000   -0.018329
    8.900000    2.401259    2.370991    2.476018    0.000000    0.000000   -0.018014
    9.000000    2.363479    2.303006    2.420848    0.000000    0.000000   -0.019820
    9.100000    2.329083    2.279437    2.386190    0.000000    0.000000   -0.023187
    9.200000    2.300884    2.293248    2.375790    0.000000    0.000000   -0.019723
    9.300000    2.283286    2.314096    2.372916    0.000000    0.000000   -0.008848
    9.400000    2.271250    2.313953    2.349882    0.000000    0.000000   -0.001086
    9.500000    2.250684    2.284176    2.293559    0.000000    0.000000   -0.005682
    9.600000    2.216913    2.228623    2.219525    0.000000    0.000000   -0.017395
    9.700000    2.185511    2.156549    2.153414    0.000000    0.000000   -0.023946
    9.800000    2.166797    2.085085    2.104986    0.000000    0.000000   -0.023486
    9.900000    2.144633    2.022635    2.059751    0.000000    0.000000   -0.021791
   10.000000    2.096585    1.960177    2.001884    0.000000    0.000000   -0.020893
   10.100000    2.021004    1.891541    1.939521    0.000000    0.000000   -0.020271
   10.200000    1.936311    1.826618    1.891572    0.000000    0.000000   -0.019257
   10.300000    1.864019    1.774320    1.866818    0.000000    0.000000   -0.015388
   10.500000    1.769875    1.689567    1.846156    0.000000    0.000000    0.004102
   11.000000    1.599248    1.568988    1.657243    0.000000    0.000000   -0.013784
   11.500000    1.514832    1.470727    1.473158    0.000000    0.000000    0.002693
   12.000000    1.278172    1.284277    1.371532    0.000000    0.000000   -0.011377
   12.500000    1.239810    1.197860    1.210150    0.000000    0.000000    0.006183
   13.000000    1.162067    1.075311    1.173432    0.000000    0.000000    0.008882
   13.500000    1.017972    1.040244    1.036370    0.000000    0.000000   -0.006751
   14.000000    0.966250    0.984140    0.997267    0.000000    0.000000    0.020527
   14.500000    0.930352    0.926348    0.925073    0.000000    0.000000    0.016637
   15.000000    0.848319    0.879534    0.895696    0.000000    0.000000    0.014323
   15.500000    0.833654    0.837987    0.858432    0.000000    0.000000    0.011611
   16.000000    0.815716    0.794378    0.787272    0.000000    0.000000    0.018074
   16.500000    0.766428    0.773618    0.747653    0.000000    0.000000    0.005945
   17.000000    0.726908    0.718759    0.745127    0.000000    0.000000    0.009614
   17.500000    0.710877    0.677805    0.685207    0.000000    0.000000    0.010786
   18.000000    0.658418    0.672701    0.659906    0.000000    0.000000    0.005920
   18.500000    0.631887    0.641554    0.630979    0.000000    0.000000    0.001562
   19.000000    0.601244    0.601881    0.603540    0.000000    0.000000    0.003489
   19.500000    0.572702    0.566520    0.556506    0.000000    0.000000   -0.009543
   20.000000    0.554936    0.543532    0.540688    0.000000    0.000000   -0.006834
   20.500000    0.531603    0.542631    0.554052    0.000000    0.000000   -0.010556
   21.000000    0.545221    0.536360    0.570876    0.000000    0.000000   -0.006818
   21.500000    0.532540    0.530377    0.531547    0.000000    0.000000   -0.003762
```

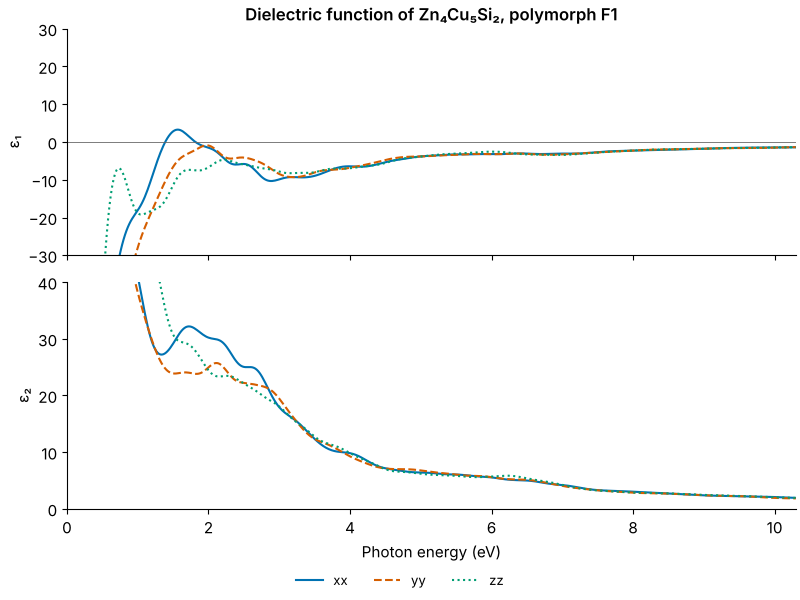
The real (top) and imaginary (bottom) diagonal parts of the dielectric tensor from independent transitions in r²SCAN+rVV10, with the free electrons' term. It is drawn from 0.1 eV, with the scales cut.

The table gives the tensor that results, in the axes above, each value as a mean over 0.02 eV. The complex index is n + ik = √ε, the absorption coefficient is α = 4πk/λ, and the reflectance face on is |(√ε − 1)/(√ε + 1)|². In the table n, k and α are those of the mean of the tensor's diagonal, and R is the mean over its three principal polarisations.

| Energy (eV) | ε₁ xx | ε₁ yy | ε₁ zz | ε₁ xz | ε₂ xx | ε₂ yy | ε₂ zz | ε₂ xz | n | k | α (1/µm) | R (%) |
| --- | --- | --- | --- | --- | --- | --- | --- | --- | --- | --- | --- | --- |
| 0.2 | -425.52 | -455.01 | -286.83 | -6.49 | 354.38 | 458.36 | 361.07 | 3.33 | 9.019 | 21.690 | 43.97 | 93.6 |
| 0.3 | -198.51 | -236.42 | -151.77 | -5.03 | 173.62 | 251.96 | 193.84 | 0.42 | 6.664 | 15.491 | 47.10 | 91.0 |
| 0.4 | -109.33 | -158.51 | -86.42 | -2.92 | 114.49 | 163.88 | 117.93 | -2.49 | 5.436 | 12.151 | 49.26 | 88.2 |
| 0.5 | -67.84 | -114.43 | -42.25 | 0.34 | 88.13 | 110.16 | 86.02 | -2.81 | 4.792 | 9.889 | 50.12 | 84.7 |
| 0.6 | -46.72 | -82.10 | -17.05 | 1.91 | 72.44 | 78.66 | 77.64 | -1.04 | 4.572 | 8.338 | 50.71 | 81.4 |
| 0.7 | -34.13 | -59.69 | -7.50 | 1.70 | 61.20 | 61.50 | 77.63 | 0.39 | 4.531 | 7.369 | 52.28 | 79.1 |
| 0.8 | -25.83 | -45.10 | -8.70 | 1.09 | 53.33 | 51.06 | 77.59 | 0.95 | 4.454 | 6.810 | 55.22 | 77.4 |
| 0.9 | -21.01 | -35.13 | -14.76 | 0.52 | 47.34 | 43.70 | 72.51 | 1.10 | 4.230 | 6.444 | 58.78 | 76.1 |
| 1.0 | -18.10 | -27.97 | -18.80 | 0.06 | 41.16 | 38.21 | 62.96 | 0.84 | 3.906 | 6.073 | 61.55 | 74.8 |
| 1.1 | -14.56 | -22.68 | -19.01 | 0.09 | 34.58 | 33.73 | 53.82 | 0.41 | 3.610 | 5.638 | 62.86 | 72.9 |
| 1.2 | -9.36 | -18.26 | -18.16 | 0.42 | 29.51 | 29.78 | 46.92 | 0.36 | 3.413 | 5.187 | 63.09 | 70.4 |
| 1.3 | -3.86 | -14.03 | -17.33 | 0.56 | 27.34 | 26.59 | 40.64 | 0.58 | 3.309 | 4.763 | 62.76 | 67.5 |
| 1.4 | 0.39 | -9.98 | -15.12 | 0.59 | 27.56 | 24.59 | 34.64 | 0.78 | 3.305 | 4.377 | 62.11 | 64.8 |
| 1.5 | 2.81 | -6.59 | -11.45 | 0.58 | 29.14 | 23.88 | 30.74 | 1.11 | 3.413 | 4.090 | 62.18 | 62.6 |
| 1.6 | 3.15 | -4.36 | -8.46 | 0.24 | 31.09 | 23.98 | 29.49 | 1.53 | 3.546 | 3.975 | 64.45 | 61.5 |
| 1.7 | 1.84 | -3.18 | -7.41 | -0.40 | 32.14 | 24.05 | 29.12 | 1.62 | 3.582 | 3.969 | 68.38 | 61.2 |
| 1.8 | 0.21 | -2.26 | -7.49 | -0.91 | 31.86 | 23.83 | 28.09 | 1.26 | 3.530 | 3.955 | 72.16 | 61.0 |
| 1.9 | -0.89 | -1.25 | -7.48 | -1.04 | 30.93 | 24.01 | 26.29 | 0.79 | 3.468 | 3.903 | 75.17 | 60.7 |
| 2.0 | -1.52 | -0.94 | -6.71 | -0.95 | 30.20 | 24.95 | 24.44 | 0.49 | 3.439 | 3.858 | 78.20 | 60.4 |
| 2.1 | -2.41 | -2.01 | -5.48 | -0.87 | 29.93 | 25.71 | 23.44 | 0.36 | 3.411 | 3.864 | 82.24 | 60.4 |
| 2.2 | -4.03 | -3.64 | -4.75 | -0.89 | 29.36 | 25.13 | 23.38 | 0.29 | 3.328 | 3.900 | 86.96 | 60.8 |
| 2.3 | -5.55 | -4.39 | -4.96 | -0.99 | 27.77 | 23.63 | 23.41 | 0.13 | 3.198 | 3.898 | 90.88 | 61.0 |
| 2.4 | -5.98 | -4.22 | -5.55 | -0.98 | 25.91 | 22.54 | 22.89 | -0.22 | 3.090 | 3.847 | 93.59 | 60.8 |
| 2.5 | -5.83 | -4.13 | -5.96 | -0.66 | 25.03 | 22.21 | 22.11 | -0.50 | 3.034 | 3.809 | 96.52 | 60.6 |
| 2.6 | -6.51 | -4.51 | -6.32 | -0.28 | 24.99 | 22.05 | 21.37 | -0.42 | 2.979 | 3.828 | 100.88 | 60.9 |
| 2.7 | -8.30 | -5.16 | -6.75 | -0.22 | 24.31 | 21.81 | 20.55 | -0.18 | 2.871 | 3.870 | 105.92 | 61.6 |
| 2.8 | -9.91 | -6.09 | -7.06 | -0.35 | 22.29 | 21.48 | 19.66 | -0.16 | 2.721 | 3.885 | 110.24 | 62.3 |
| 2.9 | -10.33 | -7.33 | -7.35 | -0.31 | 19.82 | 20.77 | 18.90 | -0.33 | 2.566 | 3.863 | 113.55 | 62.9 |
| 3.0 | -9.90 | -8.48 | -7.84 | -0.09 | 17.92 | 19.43 | 18.05 | -0.35 | 2.417 | 3.819 | 116.13 | 63.2 |
| 3.1 | -9.42 | -9.13 | -8.23 | 0.06 | 16.75 | 17.75 | 16.88 | -0.20 | 2.279 | 3.758 | 118.07 | 63.3 |
| 3.2 | -9.30 | -9.32 | -8.25 | 0.07 | 15.87 | 16.09 | 15.71 | -0.02 | 2.155 | 3.687 | 119.60 | 63.4 |
| 3.3 | -9.38 | -9.18 | -8.19 | -0.04 | 14.82 | 14.55 | 14.77 | 0.14 | 2.036 | 3.614 | 120.87 | 63.4 |
| 3.4 | -9.31 | -8.71 | -8.21 | -0.24 | 13.57 | 13.23 | 13.80 | 0.17 | 1.919 | 3.525 | 121.49 | 63.4 |
| 3.5 | -8.97 | -8.08 | -8.00 | -0.38 | 12.32 | 12.31 | 12.73 | 0.05 | 1.823 | 3.417 | 121.20 | 62.9 |
| 3.6 | -8.36 | -7.62 | -7.53 | -0.42 | 11.26 | 11.76 | 11.92 | -0.11 | 1.761 | 3.307 | 120.66 | 62.1 |
| 3.7 | -7.62 | -7.41 | -7.16 | -0.38 | 10.52 | 11.27 | 11.46 | -0.24 | 1.721 | 3.219 | 120.71 | 61.3 |
| 3.8 | -6.95 | -7.31 | -7.05 | -0.28 | 10.13 | 10.65 | 11.05 | -0.36 | 1.683 | 3.152 | 121.41 | 60.7 |
| 3.9 | -6.54 | -7.14 | -7.04 | -0.11 | 9.97 | 9.93 | 10.50 | -0.40 | 1.636 | 3.096 | 122.38 | 60.4 |
| 4.0 | -6.44 | -6.84 | -6.95 | 0.02 | 9.81 | 9.24 | 9.82 | -0.32 | 1.582 | 3.041 | 123.29 | 60.2 |
| 4.1 | -6.53 | -6.47 | -6.72 | 0.05 | 9.41 | 8.66 | 9.18 | -0.20 | 1.523 | 2.982 | 123.91 | 60.1 |
| 4.2 | -6.52 | -6.09 | -6.46 | -0.01 | 8.77 | 8.15 | 8.65 | -0.14 | 1.462 | 2.915 | 124.10 | 59.8 |
| 4.3 | -6.28 | -5.69 | -6.26 | -0.06 | 8.06 | 7.69 | 8.13 | -0.17 | 1.403 | 2.837 | 123.63 | 59.4 |
| 4.4 | -5.84 | -5.22 | -6.00 | -0.04 | 7.49 | 7.32 | 7.53 | -0.23 | 1.357 | 2.744 | 122.36 | 58.5 |
| 4.5 | -5.35 | -4.76 | -5.55 | 0.03 | 7.13 | 7.10 | 6.98 | -0.24 | 1.336 | 2.647 | 120.71 | 57.1 |
| 4.6 | -4.95 | -4.38 | -5.01 | 0.07 | 6.92 | 7.01 | 6.65 | -0.22 | 1.338 | 2.563 | 119.50 | 55.5 |
| 4.7 | -4.65 | -4.10 | -4.56 | 0.10 | 6.73 | 6.98 | 6.53 | -0.19 | 1.349 | 2.501 | 119.15 | 54.2 |
| 4.8 | -4.34 | -3.94 | -4.29 | 0.11 | 6.55 | 6.97 | 6.46 | -0.16 | 1.356 | 2.455 | 119.46 | 53.2 |
| 4.9 | -4.05 | -3.88 | -4.09 | 0.13 | 6.44 | 6.90 | 6.33 | -0.15 | 1.356 | 2.418 | 120.07 | 52.4 |
| 5.0 | -3.82 | -3.84 | -3.88 | 0.16 | 6.39 | 6.76 | 6.17 | -0.13 | 1.352 | 2.382 | 120.73 | 51.8 |
| 5.1 | -3.69 | -3.76 | -3.65 | 0.18 | 6.35 | 6.58 | 6.05 | -0.09 | 1.347 | 2.348 | 121.40 | 51.1 |
| 5.2 | -3.61 | -3.65 | -3.45 | 0.17 | 6.26 | 6.42 | 5.97 | -0.04 | 1.341 | 2.316 | 122.09 | 50.5 |
| 5.3 | -3.49 | -3.55 | -3.28 | 0.16 | 6.13 | 6.30 | 5.92 | -0.02 | 1.337 | 2.287 | 122.84 | 50.0 |
| 5.4 | -3.35 | -3.48 | -3.17 | 0.15 | 6.06 | 6.18 | 5.87 | 0.00 | 1.334 | 2.262 | 123.80 | 49.5 |
| 5.5 | -3.29 | -3.41 | -3.09 | 0.14 | 6.04 | 6.02 | 5.80 | 0.03 | 1.328 | 2.242 | 124.98 | 49.1 |
| 5.6 | -3.29 | -3.31 | -3.00 | 0.11 | 5.96 | 5.89 | 5.70 | 0.04 | 1.317 | 2.221 | 126.08 | 48.9 |
| 5.7 | -3.27 | -3.21 | -2.87 | 0.10 | 5.83 | 5.82 | 5.61 | 0.02 | 1.309 | 2.198 | 126.96 | 48.5 |
| 5.8 | -3.22 | -3.17 | -2.72 | 0.14 | 5.72 | 5.78 | 5.58 | 0.02 | 1.307 | 2.178 | 128.04 | 48.0 |
| 5.9 | -3.20 | -3.20 | -2.61 | 0.17 | 5.64 | 5.72 | 5.61 | 0.08 | 1.304 | 2.169 | 129.69 | 47.9 |
| 6.0 | -3.23 | -3.24 | -2.57 | 0.15 | 5.53 | 5.58 | 5.68 | 0.16 | 1.293 | 2.164 | 131.61 | 48.0 |
| 6.1 | -3.24 | -3.22 | -2.60 | 0.07 | 5.36 | 5.39 | 5.77 | 0.20 | 1.277 | 2.156 | 133.32 | 48.2 |
| 6.2 | -3.17 | -3.14 | -2.74 | -0.01 | 5.18 | 5.25 | 5.83 | 0.20 | 1.262 | 2.147 | 134.94 | 48.2 |
| 6.3 | -3.08 | -3.07 | -2.97 | -0.07 | 5.07 | 5.18 | 5.79 | 0.16 | 1.247 | 2.144 | 136.88 | 48.3 |
| 6.4 | -3.04 | -3.07 | -3.18 | -0.09 | 5.03 | 5.16 | 5.61 | 0.10 | 1.227 | 2.145 | 139.13 | 48.7 |
| 6.5 | -3.07 | -3.15 | -3.29 | -0.09 | 4.98 | 5.10 | 5.36 | 0.06 | 1.199 | 2.146 | 141.39 | 49.2 |
| 6.6 | -3.15 | -3.26 | -3.33 | -0.07 | 4.85 | 4.97 | 5.13 | 0.03 | 1.162 | 2.144 | 143.44 | 49.9 |
| 6.7 | -3.20 | -3.35 | -3.36 | -0.05 | 4.65 | 4.76 | 4.94 | 0.03 | 1.120 | 2.135 | 144.97 | 50.5 |
| 6.8 | -3.16 | -3.39 | -3.41 | -0.05 | 4.44 | 4.51 | 4.73 | 0.04 | 1.078 | 2.116 | 145.86 | 51.0 |
| 6.9 | -3.09 | -3.36 | -3.45 | -0.06 | 4.30 | 4.26 | 4.49 | 0.04 | 1.039 | 2.093 | 146.35 | 51.3 |
| 7.0 | -3.07 | -3.29 | -3.44 | -0.07 | 4.19 | 4.02 | 4.20 | 0.02 | 1.001 | 2.066 | 146.61 | 51.6 |
| 7.1 | -3.09 | -3.19 | -3.36 | -0.07 | 4.03 | 3.82 | 3.93 | -0.01 | 0.964 | 2.036 | 146.48 | 51.8 |
| 7.2 | -3.08 | -3.08 | -3.23 | -0.05 | 3.81 | 3.65 | 3.69 | -0.02 | 0.930 | 1.999 | 145.88 | 51.8 |
| 7.3 | -2.99 | -2.98 | -3.09 | -0.03 | 3.59 | 3.51 | 3.50 | -0.01 | 0.902 | 1.958 | 144.89 | 51.6 |
| 7.4 | -2.86 | -2.88 | -2.94 | -0.03 | 3.41 | 3.38 | 3.34 | 0.00 | 0.881 | 1.915 | 143.64 | 51.1 |
| 7.5 | -2.70 | -2.77 | -2.78 | -0.04 | 3.28 | 3.25 | 3.23 | 0.00 | 0.869 | 1.873 | 142.34 | 50.3 |
| 7.6 | -2.56 | -2.65 | -2.65 | -0.04 | 3.21 | 3.15 | 3.15 | -0.02 | 0.864 | 1.835 | 141.38 | 49.5 |
| 7.7 | -2.46 | -2.56 | -2.55 | -0.03 | 3.17 | 3.07 | 3.08 | -0.03 | 0.860 | 1.806 | 140.95 | 48.8 |
| 7.8 | -2.39 | -2.47 | -2.46 | -0.01 | 3.13 | 2.98 | 2.99 | -0.02 | 0.853 | 1.780 | 140.74 | 48.3 |
| 7.9 | -2.34 | -2.38 | -2.35 | -0.01 | 3.07 | 2.89 | 2.91 | -0.01 | 0.844 | 1.753 | 140.35 | 47.8 |
| 8.0 | -2.29 | -2.28 | -2.25 | -0.02 | 3.01 | 2.82 | 2.86 | 0.00 | 0.839 | 1.725 | 139.85 | 47.2 |
| 8.1 | -2.24 | -2.18 | -2.15 | -0.03 | 2.95 | 2.78 | 2.82 | -0.01 | 0.838 | 1.700 | 139.56 | 46.5 |
| 8.2 | -2.19 | -2.09 | -2.08 | -0.03 | 2.89 | 2.75 | 2.80 | -0.03 | 0.837 | 1.679 | 139.57 | 46.0 |
| 8.3 | -2.15 | -2.03 | -2.02 | -0.01 | 2.82 | 2.73 | 2.78 | -0.03 | 0.835 | 1.662 | 139.86 | 45.5 |
| 8.4 | -2.11 | -1.99 | -1.98 | 0.00 | 2.74 | 2.71 | 2.75 | -0.02 | 0.829 | 1.648 | 140.30 | 45.3 |
| 8.5 | -2.06 | -1.96 | -1.95 | -0.01 | 2.67 | 2.67 | 2.71 | 0.00 | 0.821 | 1.633 | 140.69 | 45.1 |
| 8.6 | -2.00 | -1.94 | -1.92 | -0.02 | 2.61 | 2.62 | 2.66 | -0.01 | 0.813 | 1.617 | 140.93 | 44.9 |
| 8.7 | -1.95 | -1.90 | -1.89 | -0.03 | 2.55 | 2.56 | 2.60 | -0.02 | 0.804 | 1.601 | 141.14 | 44.7 |
| 8.8 | -1.91 | -1.88 | -1.86 | -0.01 | 2.49 | 2.51 | 2.54 | -0.04 | 0.794 | 1.584 | 141.31 | 44.6 |
| 8.9 | -1.86 | -1.85 | -1.81 | 0.01 | 2.42 | 2.44 | 2.48 | -0.03 | 0.782 | 1.565 | 141.18 | 44.4 |
| 9.0 | -1.80 | -1.79 | -1.76 | 0.02 | 2.36 | 2.37 | 2.43 | -0.02 | 0.774 | 1.543 | 140.72 | 44.0 |
| 9.1 | -1.73 | -1.72 | -1.71 | 0.01 | 2.32 | 2.33 | 2.40 | -0.01 | 0.771 | 1.521 | 140.29 | 43.4 |
| 9.2 | -1.67 | -1.66 | -1.67 | 0.00 | 2.28 | 2.31 | 2.37 | 0.00 | 0.771 | 1.504 | 140.25 | 42.9 |
| 9.3 | -1.61 | -1.64 | -1.64 | -0.01 | 2.26 | 2.30 | 2.34 | 0.00 | 0.770 | 1.492 | 140.62 | 42.5 |
| 9.4 | -1.58 | -1.63 | -1.62 | -0.02 | 2.24 | 2.27 | 2.30 | 0.00 | 0.766 | 1.482 | 141.17 | 42.3 |
| 9.5 | -1.55 | -1.62 | -1.60 | -0.02 | 2.22 | 2.23 | 2.25 | -0.01 | 0.759 | 1.472 | 141.70 | 42.3 |
| 9.6 | -1.52 | -1.62 | -1.57 | -0.01 | 2.19 | 2.18 | 2.21 | -0.02 | 0.751 | 1.461 | 142.15 | 42.2 |
| 9.7 | -1.50 | -1.61 | -1.54 | 0.00 | 2.17 | 2.12 | 2.16 | -0.02 | 0.742 | 1.449 | 142.48 | 42.2 |
| 9.8 | -1.48 | -1.59 | -1.51 | 0.00 | 2.14 | 2.04 | 2.12 | -0.02 | 0.732 | 1.437 | 142.70 | 42.2 |
| 9.9 | -1.48 | -1.55 | -1.49 | -0.01 | 2.11 | 1.97 | 2.08 | -0.02 | 0.722 | 1.423 | 142.83 | 42.2 |
| 10.0 | -1.47 | -1.50 | -1.47 | 0.00 | 2.06 | 1.92 | 2.04 | -0.03 | 0.712 | 1.409 | 142.79 | 42.1 |
| 10.1 | -1.45 | -1.44 | -1.44 | 0.01 | 2.01 | 1.87 | 2.00 | -0.03 | 0.704 | 1.393 | 142.63 | 41.9 |
| 10.2 | -1.43 | -1.40 | -1.42 | 0.02 | 1.96 | 1.84 | 1.95 | -0.03 | 0.696 | 1.379 | 142.52 | 41.7 |
| 10.5 | -1.36 | -1.32 | -1.34 | 0.02 | 1.82 | 1.74 | 1.82 | 0.00 | 0.670 | 1.338 | 142.41 | 41.5 |
| 11.0 | -1.19 | -1.16 | -1.16 | 0.02 | 1.61 | 1.58 | 1.65 | -0.01 | 0.641 | 1.258 | 140.23 | 40.0 |
| 11.5 | -1.06 | -1.03 | -1.05 | -0.01 | 1.47 | 1.44 | 1.50 | 0.00 | 0.616 | 1.195 | 139.26 | 39.0 |
| 12.0 | -0.91 | -0.87 | -0.95 | 0.02 | 1.30 | 1.30 | 1.34 | -0.01 | 0.587 | 1.119 | 136.16 | 37.8 |
| 12.5 | -0.79 | -0.76 | -0.78 | 0.01 | 1.25 | 1.19 | 1.23 | 0.01 | 0.579 | 1.055 | 133.64 | 35.8 |
| 13.0 | -0.69 | -0.64 | -0.67 | 0.01 | 1.13 | 1.08 | 1.18 | 0.00 | 0.567 | 0.995 | 131.06 | 34.2 |
| 13.5 | -0.57 | -0.53 | -0.60 | 0.01 | 1.04 | 1.05 | 1.03 | 0.00 | 0.555 | 0.936 | 128.03 | 32.6 |
| 14.0 | -0.47 | -0.42 | -0.46 | 0.01 | 0.97 | 0.96 | 1.00 | 0.02 | 0.558 | 0.873 | 123.85 | 30.0 |
| 14.5 | -0.40 | -0.36 | -0.41 | 0.00 | 0.93 | 0.95 | 0.95 | 0.02 | 0.562 | 0.838 | 123.23 | 28.5 |
| 15.0 | -0.31 | -0.30 | -0.33 | 0.00 | 0.85 | 0.88 | 0.89 | 0.01 | 0.553 | 0.789 | 119.89 | 27.1 |
| 15.5 | -0.22 | -0.24 | -0.27 | 0.00 | 0.84 | 0.82 | 0.84 | 0.01 | 0.558 | 0.746 | 117.24 | 25.2 |
| 16.0 | -0.20 | -0.16 | -0.22 | -0.01 | 0.82 | 0.80 | 0.80 | 0.02 | 0.565 | 0.715 | 115.90 | 23.7 |
| 16.5 | -0.15 | -0.14 | -0.14 | -0.01 | 0.77 | 0.77 | 0.75 | 0.01 | 0.563 | 0.678 | 113.44 | 22.4 |
| 17.0 | -0.09 | -0.09 | -0.12 | 0.00 | 0.74 | 0.72 | 0.73 | 0.01 | 0.563 | 0.646 | 111.28 | 21.3 |
| 17.5 | -0.07 | -0.04 | -0.06 | -0.01 | 0.70 | 0.68 | 0.70 | 0.01 | 0.565 | 0.615 | 109.12 | 20.1 |
| 18.0 | -0.02 | 0.00 | -0.03 | -0.01 | 0.65 | 0.67 | 0.66 | 0.01 | 0.568 | 0.581 | 105.94 | 18.8 |
| 18.5 | 0.01 | 0.02 | 0.00 | -0.01 | 0.64 | 0.64 | 0.63 | 0.01 | 0.568 | 0.562 | 105.33 | 18.1 |
| 19.0 | 0.04 | 0.04 | 0.05 | -0.02 | 0.61 | 0.60 | 0.59 | 0.00 | 0.566 | 0.528 | 101.77 | 17.1 |
| 19.5 | 0.07 | 0.09 | 0.07 | -0.01 | 0.58 | 0.56 | 0.57 | -0.01 | 0.570 | 0.498 | 98.52 | 16.0 |
| 20.0 | 0.12 | 0.13 | 0.13 | -0.01 | 0.54 | 0.55 | 0.55 | -0.01 | 0.588 | 0.465 | 94.25 | 14.1 |
| 20.5 | 0.14 | 0.14 | 0.17 | 0.00 | 0.54 | 0.55 | 0.55 | -0.01 | 0.599 | 0.456 | 94.67 | 13.3 |
| 21.0 | 0.17 | 0.17 | 0.17 | 0.00 | 0.54 | 0.54 | 0.57 | -0.01 | 0.609 | 0.450 | 95.87 | 12.7 |
| 21.5 | 0.17 | 0.18 | 0.16 | 0.00 | 0.52 | 0.52 | 0.53 | 0.00 | 0.602 | 0.438 | 95.34 | 12.7 |

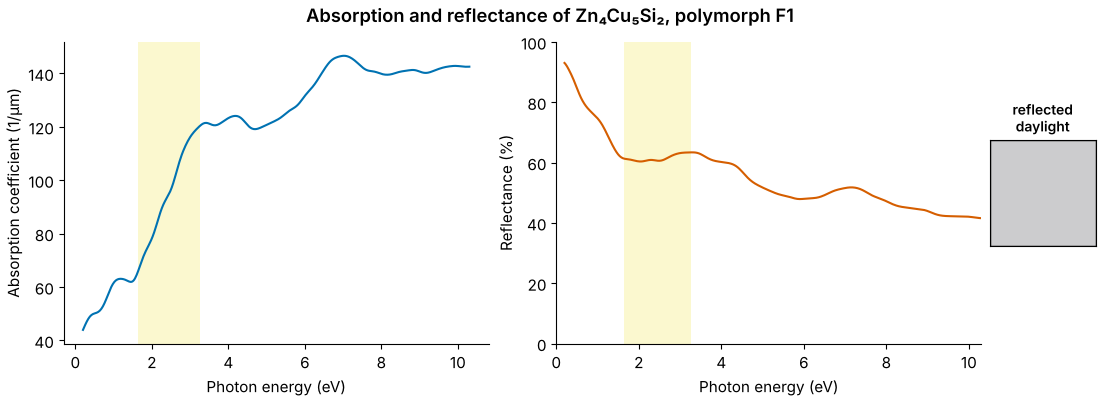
The absorption coefficient of the mean permittivity (left), and the reflectance face on as a mean over polarisations, smoothed by 0.05 eV (middle). Yellow marks the visible range. The square is the colour of reflected daylight.

Reflected daylight has the CIELAB coordinates L* 82, a* 0, b* -1, which is light grey.

### Energy loss and films

A fast electron loses energy in proportion to −Im(1/ε), which peaks at a plasmon, where ε₁ passes through zero. A peak at which ε₁ stays far from zero comes from transitions between bands, and the main plasmon can lie above the range shown. Local fields, which are left out, move such peaks.

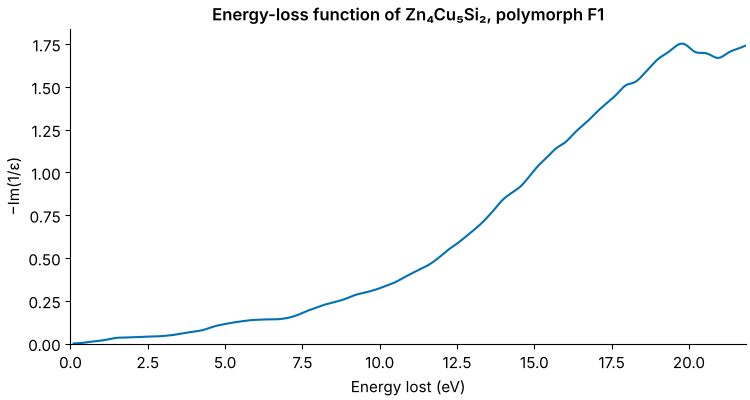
The loss function of the mean permittivity, as fast electrons would see it at small angles, smoothed by 0.1 eV.

A free-standing film of thickness d passes the share |(1 − r²) e^(iδ) / (1 − r² e^(2iδ))|² of the light, with r = (√ε − 1)/(√ε + 1) and δ = 2π √ε d/λ. The table gives it in %, for the mean permittivity.

| Wavelength (nm) | 5 nm | 20 nm | 50 nm |
| --- | --- | --- | --- |
| 193 | 45.7 | 6.2 | 0.1 |
| 248 | 47.5 | 7.9 | 0.2 |
| 355 | 38.0 | 5.1 | 0.1 |
| 405 | 33.1 | 4.3 | 0.1 |
| 486 | 32.3 | 5.1 | 0.3 |
| 589 | 34.2 | 6.2 | 0.6 |
| 656 | 36.5 | 7.1 | 0.8 |
| 1064 | 40.5 | 8.2 | 1.1 |
| 1550 | 37.1 | 7.1 | 1.1 |
| 2500 | 35.6 | 6.1 | 0.9 |

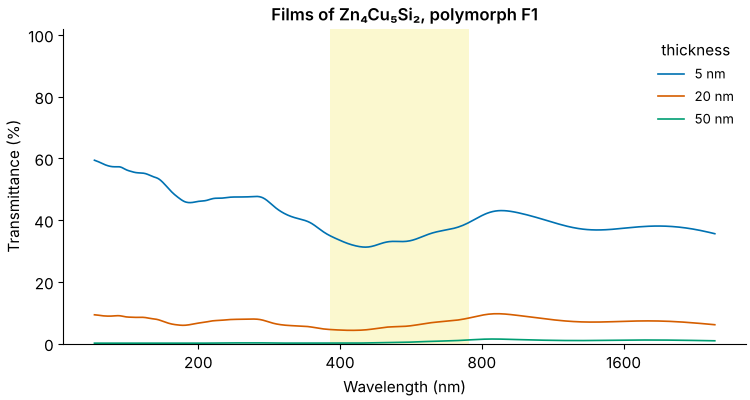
The transmittance of free-standing films of fine grains. Yellow marks the visible range.

### Error bars

Each value was found again on each mesh alone. Its error bar is their standard deviation. The meshes are close to each other, so that covers only part of the sampling's error, and not the smearing, the functional or the assumed damping. Every mesh has the carriers' plasma energies, whose own error is left out.

|  | Value | 7×6×4 | 7×7×5 | 8×7×5 | ± |
| --- | --- | --- | --- | --- | --- |
| Plasma edge along x, where ε₁ first rises through zero (eV) | 1.39 | 18.58 | 1.34 | 1.34 | 9.95 |
| Plasma edge along y, where ε₁ first rises through zero (eV) | 17.98 | 1.92 | 1.78 | 18.88 | 9.83 |
| Reflectance at 193 nm (%) | 48.8 | 49.6 | 47.9 | 48.8 | 0.8 |
| Reflectance at 450 nm (%) | 62.0 | 61.8 | 61.9 | 62.4 | 0.3 |
| Reflectance at 589 nm (%) | 60.4 | 60.7 | 59.9 | 61.0 | 0.5 |
| Reflectance at 1550 nm (%) | 77.4 | 77.0 | 76.3 | 78.0 | 0.8 |

### Limits

n, k, α, the loss function and the films use the plain mean of ε, which is rough wherever ε₁ has unlike signs along the axes.
